# Growing a film: the amorphous limit and substrates: Eu3LuMg, polymorph F2

Eu3LuMg is treated as an alloy, with no charges.

Five copies of S1, of 120 atoms each, were melted in the learned potential at 2000 K, which is superheated and no melting point, and held there for 8 ps. Each liquid was relaxed as it stood, and also cooled from 1500 to 400 K at 34.4 K/ps and then relaxed.

To melt it, the crystal was expanded and heated in steps. The slowest element's mean square displacement in each step, as the median of the five, and then in each held liquid over its second half:
```
1200 K  0.57 Å²
1600 K  2.02 Å²
2000 K  6.10 Å²
in the liquids: 16.2 14.2 12.7 13.8 13.4 Å²
```

Energies in meV/atom at 0 K. Strongest Bragg peak (S1 has 1.00; above 0.5 not counted as a glass).
```
melt  quench   E - E(S1)  V/V(S1)  Bragg peak
   1  at once      +95.4     0.98        0.17
   2  at once     +107.8     0.99        0.18
   3  at once     +117.1     0.99        0.24
   4  at once     +114.2     0.99        0.16
   5  at once     +110.4     0.99        0.20
   1  cooled       +99.9     0.99        0.20
   2  cooled       +96.8     0.99        0.25
   3  cooled      +100.0     1.00        0.16
   4  cooled       +96.3     0.99        0.17
   5  cooled       +98.0     0.99        0.19
at once: 5 glasses, lowest +95.4, mean +109.0, standard deviation 8.4
cooled: 5 glasses, lowest +96.3, mean +98.2, standard deviation 1.7
```

The samples are small and were cooled in picoseconds, so a real amorphous film would lie lower, and the limit is an upper bound. The standard deviation is between melts, and leaves out the error of the potential. Only lattices were compared, with nothing calculated of the interface or of reactions at it. Matches in large cells often arise by chance.

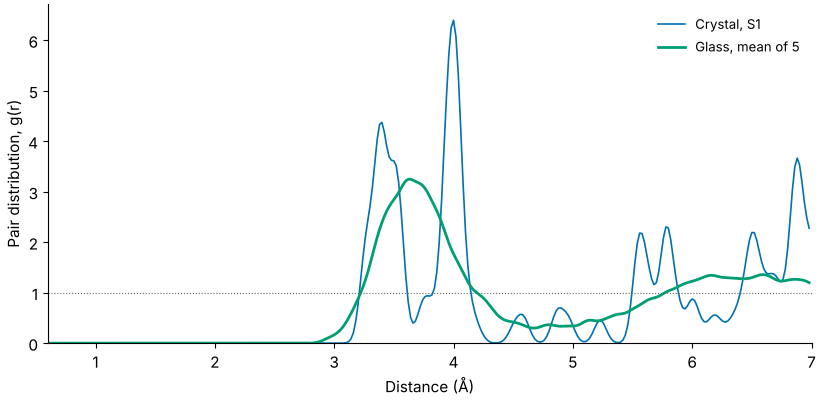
The pair distribution of all atoms in S1 and in the cooled glasses, broadened by 0.05 Å.

Each close polymorph's matches follow. Planes are indexed in the conventional cell on the first line, and a positive strain stretches the film.

```
F2: Aem2, a b c 5.696 5.504 66.710, angles 90.0 90.0 90.0, from DFT, at this ordering's positions with shared sites taken as one
substrate  face        film plane  cells, film:substrate  area (Å²)  film's strains (%)
LiF        (0 0 1)     (0 0 1)                       1:4       31.6  +2.18 -1.26
KTaO3      (0 0 1)     (0 0 1)                       1:2       31.7  +2.31 -1.14
NaCl       (0 0 1)     (0 0 1)                       1:2       30.8  +0.85 -2.55
GaAs       (0 0 1)     (0 0 1)                       1:2       31.9  +2.64 -0.82
Ge         (0 0 1)     (0 0 1)                       1:2       32.0  +2.72 -0.74
Si         (1 1 0)     (0 0 1)                       2:3       62.6  +1.19 -1.27
substrates that match: 10 of 29, the first 6 shown
```

```
F3: Ama2, a b c 5.544 5.762 68.325, angles 90.0 90.0 90.0, from DFT, at this ordering's positions with shared sites taken as one
substrate  face        film plane  cells, film:substrate  area (Å²)  film's strains (%)
GaAs       (0 0 1)     (0 0 1)                       1:2       31.9  +1.91 -1.95
Ge         (0 0 1)     (0 0 1)                       1:2       32.0  +1.99 -1.87
KTaO3      (0 0 1)     (0 0 1)                       1:2       31.7  +1.58 -2.27
LiF        (0 0 1)     (0 0 1)                       1:4       31.6  +1.45 -2.38
MgAl2O4    (0 0 1)     (0 0 1)                       1:1       32.5  +2.86 -1.03
SrTiO3     (1 1 0)     (0 0 1)                       2:3       64.4  +1.45 -0.59
substrates that match: 9 of 29, the first 6 shown
```

```
S3: Cm, a b c 138.763 5.555 5.786, angles 90.0 92.4 90.0, from the potential
substrate  face        film plane  cells, film:substrate  area (Å²)  film's strains (%)
GaAs       (0 0 1)     (1 0 0)                       1:2       31.9  +1.68 -2.38
Ge         (0 0 1)     (1 0 0)                       1:2       31.9  +1.64 -2.41
MgAl2O4    (0 0 1)     (1 0 0)                       1:1       32.5  +2.58 -1.52
KTaO3      (0 0 1)     (1 0 0)                       1:2       31.6  +1.26 -2.78
LiF        (0 0 1)     (1 0 0)                       1:4       31.5  +1.08 -2.95
SrTiO3     (1 1 0)     (1 0 0)                       2:3       64.2  +0.82 -0.99
substrates that match: 9 of 29, the first 6 shown
```

```
F1: Aem2, a b c 5.785 5.551 69.354, angles 90.0 90.0 90.0, from the potential, at this ordering's positions with shared sites taken as one
substrate  face        film plane  cells, film:substrate  area (Å²)  film's strains (%)
GaAs       (0 0 1)     (0 0 1)                       1:2       31.9  +1.74 -2.37
Ge         (0 0 1)     (0 0 1)                       1:2       31.9  +1.71 -2.41
MgAl2O4    (0 0 1)     (0 0 1)                       1:1       32.5  +2.64 -1.51
KTaO3      (0 0 1)     (0 0 1)                       1:2       31.6  +1.32 -2.78
LiF        (0 0 1)     (0 0 1)                       1:4       31.5  +1.15 -2.95
SrTiO3     (1 1 0)     (0 0 1)                       2:3       64.2  +0.83 -0.93
substrates that match: 9 of 29, the first 6 shown
```

```
S4: Cc, a b c 138.602 5.787 5.558, angles 90.0 92.3 90.0, from the potential
substrate  face        film plane  cells, film:substrate  area (Å²)  film's strains (%)
GaAs       (0 0 1)     (1 0 0)                       1:2       31.9  +1.63 -2.40
Ge         (0 0 1)     (1 0 0)                       1:2       31.9  +1.59 -2.43
MgAl2O4    (0 0 1)     (1 0 0)                       1:1       32.5  +2.52 -1.54
KTaO3      (0 0 1)     (1 0 0)                       1:2       31.6  +1.20 -2.81
LiF        (0 0 1)     (1 0 0)                       1:4       31.5  +1.03 -2.97
SrTiO3     (1 1 0)     (1 0 0)                       2:3       64.2  +0.80 -1.04
substrates that match: 9 of 29, the first 6 shown
```

```
S7: Ima2, a b c 5.581 5.778 137.450, angles 90.0 90.0 90.0, from the potential
substrate  face        film plane  cells, film:substrate  area (Å²)  film's strains (%)
MgAl2O4    (0 0 1)     (0 0 1)                       1:1       32.5  +2.09 -1.39
GaAs       (0 0 1)     (0 0 1)                       1:2       31.9  +1.19 -2.25
Ge         (0 0 1)     (0 0 1)                       1:2       31.9  +1.16 -2.28
KTaO3      (0 0 1)     (0 0 1)                       1:2       31.6  +0.77 -2.66
LiF        (0 0 1)     (0 0 1)                       1:4       31.5  +0.60 -2.82
SrTiO3     (1 1 0)     (0 0 1)                       2:3       64.2  +0.96 -1.46
substrates that match: 9 of 29, the first 6 shown
```

```
S9: P2, a b c 5.656 69.476 5.657, angles 90.0 90.0 90.0, from the potential
substrate  face        film plane  cells, film:substrate  area (Å²)  film's strains (%)
GaAs       (0 0 1)     (0 1 0)                       1:2       31.9  -0.15 -0.16
Ge         (0 0 1)     (0 1 0)                       1:2       31.9  -0.18 -0.20
KTaO3      (0 0 1)     (0 1 0)                       1:2       31.6  -0.56 -0.58
MgAl2O4    (0 0 1)     (0 1 0)                       1:1       32.5  +0.73 +0.72
LiF        (0 0 1)     (0 1 0)                       1:4       31.5  -0.73 -0.75
NaCl       (0 0 1)     (0 1 0)                       1:2       31.1  -1.40 -1.41
substrates that match: 8 of 29, the first 6 shown
```

```
S8: Pma2, a b c 5.584 5.778 68.697, angles 90.0 90.0 90.0, from the potential
substrate  face        film plane  cells, film:substrate  area (Å²)  film's strains (%)
MgAl2O4    (0 0 1)     (0 0 1)                       1:1       32.5  +2.03 -1.39
GaAs       (0 0 1)     (0 0 1)                       1:2       31.9  +1.14 -2.25
Ge         (0 0 1)     (0 0 1)                       1:2       31.9  +1.10 -2.29
KTaO3      (0 0 1)     (0 0 1)                       1:2       31.6  +0.72 -2.66
LiF        (0 0 1)     (0 0 1)                       1:4       31.5  +0.55 -2.83
SrTiO3     (1 1 0)     (0 0 1)                       2:3       64.2  +0.95 -1.52
substrates that match: 9 of 29, the first 6 shown
```

```
S75: Pmm2, a b c 3.926 7.954 70.520, angles 90.0 90.0 90.0, from the potential
substrate  face        film plane  cells, film:substrate  area (Å²)  film's strains (%)
NaCl       (0 0 1)     (0 0 1)                       1:2       31.1  +0.45 -0.84
LiF        (0 0 1)     (0 0 1)                       1:4       31.5  +1.13 -0.17
KTaO3      (0 0 1)     (0 0 1)                       1:2       31.6  +1.30 +0.00
Ge         (0 0 1)     (0 0 1)                       1:2       31.9  +1.69 +0.39
GaAs       (0 0 1)     (0 0 1)                       1:2       31.9  +1.73 +0.42
SrTiO3     (0 0 1)     (0 0 1)                       1:2       30.2  -0.95 -2.21
substrates that match: 11 of 29, the first 6 shown
```

```
S184: I4mm, a b c 3.905 3.905 216.952, angles 90.0 90.0 90.0, from the potential
substrate  face        film plane  cells, film:substrate  area (Å²)  film's strains (%)
GaP        (0 0 1)     (0 0 1)                       1:1       14.8  -1.37 -1.37
CaF2       (0 0 1)     (0 0 1)                       1:1       14.7  -1.72 -1.72
Si         (0 0 1)     (0 0 1)                       1:1       14.7  -1.88 -1.88
SrTiO3     (0 0 1)     (0 0 1)                       1:1       15.1  -0.40 -0.40
NaCl       (0 0 1)     (0 0 1)                       1:1       15.6  +1.00 +1.00
LiF        (0 0 1)     (0 0 1)                       1:2       15.8  +1.68 +1.68
substrates that match: 9 of 29, the first 6 shown
```

Those substrates' conventional cells, in Å, as relaxed in r²SCAN+rVV10:
```
LiF      Fm-3m     3.977 3.977 3.977
KTaO3    Pm-3m     3.982 3.982 3.982
NaCl     Fm-3m     5.551 5.551 5.551
GaAs     F-43m     5.649 5.649 5.649
Ge       Fd-3m     5.654 5.654 5.654
Si       Fd-3m     5.434 5.434 5.434
MgAl2O4  Fd-3m     8.064 8.064 8.064
SrTiO3   Pm-3m     3.897 3.897 3.897
```

Those substrates' conventional cells, in Å, as relaxed in the learned potential:
```
GaAs     F-43m     5.648 5.648 5.648
Ge       Fd-3m     5.646 5.646 5.646
MgAl2O4  Fd-3m     8.058 8.058 8.058
KTaO3    Pm-3m     3.977 3.977 3.977
LiF      Fm-3m     3.970 3.970 3.970
SrTiO3   Pm-3m     3.889 3.889 3.889
NaCl     Fm-3m     5.577 5.577 5.577
GaP      F-43m     5.446 5.446 5.446
CaF2     Fm-3m     5.427 5.427 5.427
Si       Fd-3m     5.418 5.418 5.418
```
